# Ion migration and ionic conductivity: Ba2AuF7, polymorph S1

The nominal charges in Ba2AuF7 are Ba +2, Au +3 and F -1.

Barriers to a vacancy's hops by the climbing-image nudged elastic band, and its diffusion by molecular dynamics, in a learned interatomic potential that is given the cell's charge. It asks whether any ion moves easily enough to conduct. Only single vacancies are followed. Interstitials, the cost of making a vacancy, its trapping by dopants, grain boundaries and electronic conduction are left out, and the nuclei are classical. Runs with vacancies were made only for F, which needn't be the most mobile ion. One hop of F was checked in DFT.

## The cell

The hops below are between the numbered atoms of the cell as the potential relaxed it.

Relaxed again in the learned potential, the cell has 20 atoms, with a = 5.410, b = 6.593 and c = 9.631 Å, α = 99.8°, β = 106.3° and γ = 90.0°. Its volume is 16.227 Å³ per atom, 0.1% more than in r²SCAN+rVV10. This is the smallest cell with its shortest edges, and all directions below refer to it.

| Atom | Element | x | y | z |
| --- | --- | --- | --- | --- |
| 1 | F | 0.0593 | 0.6752 | 0.1187 |
| 2 | F | 0.7501 | 0.0000 | 0.0000 |
| 3 | F | 0.4381 | 0.6153 | 0.8762 |
| 4 | F | 0.5619 | 0.3847 | 0.1238 |
| 5 | F | 0.9407 | 0.3248 | 0.8813 |
| 6 | F | 0.5641 | 0.9018 | 0.6401 |
| 7 | F | 0.4359 | 0.0982 | 0.3599 |
| 8 | F | 0.5633 | 0.3890 | 0.6169 |
| 9 | F | 0.4367 | 0.6110 | 0.3831 |
| 10 | F | 0.9239 | 0.0982 | 0.3599 |
| 11 | F | 0.0761 | 0.9018 | 0.6401 |
| 12 | F | 0.2499 | 0.0000 | 0.0000 |
| 13 | F | 0.0536 | 0.3890 | 0.6169 |
| 14 | F | 0.9464 | 0.6110 | 0.3831 |
| 15 | Ba | 0.4211 | 0.2184 | 0.8421 |
| 16 | Ba | 0.9204 | 0.7039 | 0.8407 |
| 17 | Ba | 0.5789 | 0.7816 | 0.1579 |
| 18 | Ba | 0.0796 | 0.2961 | 0.1593 |
| 19 | Au | 0.2552 | 0.7549 | 0.5104 |
| 20 | Au | 0.7448 | 0.2451 | 0.4896 |

## Hops of an F vacancy

Taking out one F ion leaves a cell of charge +1, by the nominal charges, and that was given to the potential. The box was 3×2×2 cells, with 240 sites and a width of 13.0 Å. All energies are differences at one charge. In C2/m the cell's 14 F sites are of 5 kinds, with 105 distinct hops of up to 6.5 Å. The shortest, and any others needed to join the sites, were calculated, 22 in all. A longer hop, or a way through another element's sites, can be easier, so the barriers below are upper bounds in that respect.

For each hop both ends were relaxed, and a band of seven images between them was relaxed with its highest image climbing to the saddle, until no nudged force was over 0.03 eV/Å. Each band follows, with the moving ion's fractional coordinates. Energies are measured from the lowest point of all the bands, which is the vacancy's lowest form and can lie between two sites. A band can settle on a ridge or fail to converge, so those that failed, and those within 0.25 eV of the highest crossing, were tried twice more from other starts. The lowest is kept.

Hop 1 takes the ion from the site of atom 10 in cell [0 0 0] to that of atom 7. At the highest image its neighbours are Au at 1.94, Ba at 2.56, F at 2.94, F at 2.95, F at 3.07, F at 3.09 Å.

| Path (Å) | x | y | z | Energy (eV) |
| --- | --- | --- | --- | --- |
| 0.00 | 0.889 | 0.050 | 0.389 | 0.856 |
| 0.43 | 0.848 | 0.043 | 0.388 | 0.912 |
| 0.85 | 0.792 | 0.036 | 0.384 | 1.113 |
| 1.28 | 0.735 | 0.035 | 0.374 | 1.583 |
| 1.71 | 0.687 | 0.035 | 0.368 | 1.784 |
| 2.14 | 0.644 | 0.034 | 0.374 | 1.571 |
| 2.58 | 0.594 | 0.036 | 0.384 | 1.105 |
| 3.01 | 0.541 | 0.043 | 0.388 | 0.909 |
| 3.43 | 0.500 | 0.050 | 0.389 | 0.858 |

Hop 2 takes the ion from the site of atom 14 in cell [−1 0 0] to that of atom 9. At the highest image its neighbours are Au at 1.93, Ba at 2.56, F at 2.67, F at 2.67, F at 2.84, F at 2.98 Å.

| Path (Å) | x | y | z | Energy (eV) |
| --- | --- | --- | --- | --- |
| 0.00 | -0.004 | 0.557 | 0.393 | 0.452 |
| 0.46 | 0.036 | 0.542 | 0.394 | 0.492 |
| 0.92 | 0.093 | 0.525 | 0.395 | 0.660 |
| 1.37 | 0.149 | 0.515 | 0.391 | 1.062 |
| 1.81 | 0.190 | 0.512 | 0.386 | 1.442 |
| 2.28 | 0.239 | 0.516 | 0.391 | 1.052 |
| 2.73 | 0.301 | 0.525 | 0.395 | 0.658 |
| 3.19 | 0.356 | 0.542 | 0.394 | 0.495 |
| 3.64 | 0.397 | 0.555 | 0.394 | 0.450 |

Hop 3 takes the ion from the site of atom 12 in cell [1 0 0] to that of atom 2. At the highest image its neighbours are Ba at 2.50, Ba at 2.50, F at 2.66, F at 2.67, F at 3.50, Ba at 3.51 Å. The tries that converged had saddles at 0.339 and 0.346 eV.

| Path (Å) | x | y | z | Energy (eV) |
| --- | --- | --- | --- | --- |
| 0.00 | 1.197 | 0.000 | 0.000 | 0.003 |
| 0.51 | 1.196 | 0.000 | 0.001 | 0.022 |
| 1.00 | 1.185 | 0.000 | 0.000 | 0.031 |
| 1.49 | 1.165 | 0.000 | 0.000 | 0.030 |
| 2.00 | 1.087 | 0.000 | 0.000 | 0.216 |
| 2.50 | 1.000 | 0.000 | 0.001 | 0.339 |
| 2.95 | 0.923 | 0.000 | 0.001 | 0.237 |
| 3.40 | 0.851 | 0.000 | 0.001 | 0.057 |
| 3.85 | 0.803 | 0.000 | 0.001 | 0.000 |

Hop 4 takes the ion from the site of atom 12 in cell [0 0 0] to that of atom 2. At the highest image its neighbours are Ba at 2.48, Ba at 2.48, F at 2.67, F at 2.67, F at 3.50, F at 3.50 Å. The tries that converged had saddles at 0.353, 0.353 and 0.347 eV.

| Path (Å) | x | y | z | Energy (eV) |
| --- | --- | --- | --- | --- |
| 0.00 | 0.301 | 0.000 | 0.000 | 0.008 |
| 0.56 | 0.303 | -0.001 | -0.001 | 0.028 |
| 1.13 | 0.306 | 0.001 | 0.000 | 0.018 |
| 1.71 | 0.322 | 0.000 | 0.000 | 0.015 |
| 2.27 | 0.406 | 0.000 | 0.000 | 0.204 |
| 2.81 | 0.500 | 0.000 | 0.000 | 0.347 |
| 3.25 | 0.576 | 0.000 | 0.000 | 0.248 |
| 3.69 | 0.648 | 0.000 | 0.000 | 0.066 |
| 4.13 | 0.697 | 0.000 | 0.000 | 0.002 |

Hop 5 takes the ion from the site of atom 13 in cell [0 0 0] to that of atom 8. At the highest image its neighbours are Au at 2.35, F at 2.52, F at 2.57, Ba at 2.63, Au at 2.75, F at 2.90 Å.

| Path (Å) | x | y | z | Energy (eV) |
| --- | --- | --- | --- | --- |
| 0.00 | 0.082 | 0.377 | 0.615 | 0.451 |
| 0.57 | 0.124 | 0.359 | 0.599 | 0.512 |
| 1.13 | 0.162 | 0.345 | 0.583 | 0.836 |
| 1.71 | 0.207 | 0.343 | 0.581 | 1.764 |
| 2.29 | 0.272 | 0.349 | 0.589 | 2.014 |
| 2.90 | 0.368 | 0.352 | 0.593 | 2.001 |
| 3.52 | 0.415 | 0.348 | 0.585 | 1.173 |
| 4.16 | 0.469 | 0.359 | 0.597 | 0.542 |
| 4.79 | 0.532 | 0.377 | 0.615 | 0.450 |

Hop 6 takes the ion from the site of atom 11 in cell [1 0 0] to that of atom 6. At the highest image its neighbours are Au at 2.00, F at 2.69, Ba at 2.78, Au at 2.80, F at 2.88, Au at 2.98 Å.

| Path (Å) | x | y | z | Energy (eV) |
| --- | --- | --- | --- | --- |
| 0.00 | 1.046 | 0.901 | 0.636 | 0.857 |
| 0.70 | 0.978 | 0.870 | 0.615 | 0.955 |
| 1.41 | 0.917 | 0.846 | 0.597 | 1.292 |
| 2.12 | 0.874 | 0.830 | 0.587 | 1.512 |
| 2.99 | 0.766 | 0.815 | 0.575 | 1.405 |
| 3.87 | 0.743 | 0.817 | 0.574 | 1.435 |
| 4.74 | 0.699 | 0.834 | 0.588 | 1.401 |
| 5.61 | 0.645 | 0.865 | 0.612 | 0.991 |
| 6.47 | 0.592 | 0.900 | 0.637 | 0.859 |

Hop 8 takes the ion from the site of atom 9 in cell [0 0 0] to that of atom 8. At the highest image its neighbours are Au at 1.95, Au at 2.10, F at 2.62, F at 2.74, F at 2.85, F at 2.89 Å. The tries that converged had saddles at 0.590, 0.595 and 0.592 eV.

| Path (Å) | x | y | z | Energy (eV) |
| --- | --- | --- | --- | --- |
| 0.00 | 0.459 | 0.534 | 0.428 | 0.451 |
| 0.40 | 0.482 | 0.530 | 0.453 | 0.486 |
| 0.80 | 0.514 | 0.531 | 0.487 | 0.553 |
| 1.20 | 0.539 | 0.527 | 0.524 | 0.590 |
| 1.40 | 0.543 | 0.519 | 0.541 | 0.585 |
| 1.59 | 0.555 | 0.502 | 0.544 | 0.581 |
| 1.79 | 0.552 | 0.488 | 0.555 | 0.487 |
| 1.98 | 0.547 | 0.476 | 0.566 | 0.458 |
| 2.17 | 0.541 | 0.466 | 0.572 | 0.451 |

Hop 9 takes the ion from the site of atom 13 in cell [1 0 0] to that of atom 5. At the highest image its neighbours are F at 2.64, Ba at 2.64, Ba at 2.68, Au at 2.85, F at 3.07, Ba at 3.08 Å. The tries that converged had saddles at 0.948, 0.948 and 0.947 eV.

| Path (Å) | x | y | z | Energy (eV) |
| --- | --- | --- | --- | --- |
| 0.00 | 1.057 | 0.369 | 0.640 | 0.296 |
| 0.63 | 1.027 | 0.347 | 0.670 | 0.364 |
| 1.25 | 0.993 | 0.320 | 0.705 | 0.576 |
| 1.87 | 0.983 | 0.315 | 0.742 | 0.537 |
| 2.47 | 0.955 | 0.306 | 0.774 | 0.700 |
| 3.07 | 0.955 | 0.314 | 0.817 | 0.947 |
| 3.49 | 0.956 | 0.319 | 0.833 | 0.746 |
| 3.92 | 0.956 | 0.324 | 0.855 | 0.514 |
| 4.36 | 0.953 | 0.328 | 0.872 | 0.451 |

Hop 10 takes the ion from the site of atom 5 in cell [−1 0 −1] to that of atom 1. At the highest image its neighbours are Ba at 2.43, Ba at 2.43, F at 2.95, F at 2.96, Ba at 3.23, Ba at 3.25 Å.

| Path (Å) | x | y | z | Energy (eV) |
| --- | --- | --- | --- | --- |
| 0.00 | -0.039 | 0.383 | -0.078 | 0.302 |
| 0.40 | -0.006 | 0.415 | -0.056 | 0.326 |
| 0.80 | 0.031 | 0.455 | -0.029 | 0.385 |
| 1.20 | 0.062 | 0.498 | 0.001 | 0.411 |
| 1.57 | 0.063 | 0.539 | 0.028 | 0.389 |
| 1.96 | 0.054 | 0.578 | 0.054 | 0.331 |
| 2.36 | 0.039 | 0.613 | 0.077 | 0.296 |
| 2.76 | 0.042 | 0.609 | 0.075 | 0.324 |
| 3.17 | 0.038 | 0.615 | 0.078 | 0.299 |

Hop 11 takes the ion from the site of atom 2 in cell [−1 1 0] to that of atom 1. At the highest image its neighbours are Ba at 2.46, F at 2.54, Ba at 2.55, Ba at 2.68, F at 2.83, F at 2.99 Å. The tries that converged had saddles at 0.422 and 0.416 eV.

| Path (Å) | x | y | z | Energy (eV) |
| --- | --- | --- | --- | --- |
| 0.00 | -0.237 | 0.980 | 0.015 | 0.294 |
| 1.17 | -0.116 | 0.898 | 0.080 | 0.416 |
| 3.12 | 0.011 | 0.700 | 0.109 | 0.028 |
| 5.07 | 0.008 | 0.695 | 0.102 | 0.003 |
| 6.99 | -0.003 | 0.703 | 0.097 | 0.028 |
| 8.95 | -0.014 | 0.715 | 0.092 | 0.067 |
| 10.89 | -0.001 | 0.703 | 0.098 | 0.004 |
| 12.81 | 0.012 | 0.691 | 0.104 | 0.001 |
| 14.70 | 0.027 | 0.680 | 0.111 | 0.003 |

Hop 12 takes the ion from the site of atom 4 in cell [0 0 0] to that of atom 2. At the highest image its neighbours are Ba at 2.45, F at 2.54, Ba at 2.54, Ba at 2.65, F at 2.85, F at 2.93 Å. The tries that converged had saddles at 0.622, 0.613 and 0.615 eV.

| Path (Å) | x | y | z | Energy (eV) |
| --- | --- | --- | --- | --- |
| 0.00 | 0.583 | 0.376 | 0.116 | 0.007 |
| 0.61 | 0.584 | 0.374 | 0.116 | 0.017 |
| 1.22 | 0.583 | 0.379 | 0.117 | 0.036 |
| 1.82 | 0.585 | 0.375 | 0.117 | 0.018 |
| 2.44 | 0.596 | 0.354 | 0.117 | 0.043 |
| 3.06 | 0.624 | 0.280 | 0.113 | 0.305 |
| 3.69 | 0.661 | 0.200 | 0.099 | 0.534 |
| 4.33 | 0.704 | 0.126 | 0.071 | 0.613 |
| 5.37 | 0.750 | 0.026 | 0.013 | 0.501 |

Hop 13 takes the ion from the site of atom 8 in cell [0 0 0] to that of atom 3. At the highest image its neighbours are F at 2.55, Ba at 2.57, Ba at 2.59, Au at 2.65, F at 2.80, F at 2.86 Å.

| Path (Å) | x | y | z | Energy (eV) |
| --- | --- | --- | --- | --- |
| 0.00 | 0.563 | 0.399 | 0.624 | 0.501 |
| 0.52 | 0.566 | 0.420 | 0.639 | 0.621 |
| 1.03 | 0.560 | 0.448 | 0.662 | 0.808 |
| 1.54 | 0.540 | 0.481 | 0.688 | 1.113 |
| 2.06 | 0.511 | 0.519 | 0.721 | 1.396 |
| 2.55 | 0.490 | 0.548 | 0.753 | 1.208 |
| 3.05 | 0.470 | 0.577 | 0.793 | 0.837 |
| 3.55 | 0.453 | 0.600 | 0.833 | 0.530 |
| 4.04 | 0.442 | 0.610 | 0.863 | 0.451 |

Hop 14 takes the ion from the site of atom 4 in cell [0 0 1] to that of atom 3. At the highest image its neighbours are Ba at 2.44, Ba at 2.44, F at 2.98, F at 2.99, Ba at 3.30, Ba at 3.31 Å.

| Path (Å) | x | y | z | Energy (eV) |
| --- | --- | --- | --- | --- |
| 0.00 | 0.545 | 0.417 | 1.088 | 0.501 |
| 0.55 | 0.552 | 0.409 | 1.096 | 0.526 |
| 1.10 | 0.537 | 0.424 | 1.080 | 0.498 |
| 1.66 | 0.491 | 0.459 | 1.042 | 0.586 |
| 2.22 | 0.452 | 0.500 | 0.999 | 0.654 |
| 2.75 | 0.449 | 0.539 | 0.959 | 0.593 |
| 3.27 | 0.456 | 0.571 | 0.925 | 0.507 |
| 3.77 | 0.455 | 0.585 | 0.909 | 0.519 |
| 4.27 | 0.456 | 0.584 | 0.912 | 0.505 |

Hop 15 takes the ion from the site of atom 7 in cell [0 1 0] to that of atom 6. At the highest image its neighbours are Au at 1.96, Au at 2.08, F at 2.68, F at 2.80, F at 2.82, F at 2.84 Å. The tries that converged had saddles at 1.032, 1.032 and 1.032 eV.

| Path (Å) | x | y | z | Energy (eV) |
| --- | --- | --- | --- | --- |
| 0.00 | 0.459 | 1.030 | 0.414 | 0.857 |
| 0.51 | 0.469 | 1.024 | 0.444 | 0.895 |
| 1.01 | 0.487 | 1.017 | 0.487 | 0.986 |
| 1.51 | 0.522 | 0.998 | 0.531 | 1.032 |
| 1.72 | 0.518 | 0.982 | 0.539 | 0.981 |
| 1.92 | 0.531 | 0.974 | 0.555 | 0.900 |
| 2.13 | 0.539 | 0.970 | 0.571 | 0.868 |
| 2.33 | 0.542 | 0.970 | 0.582 | 0.856 |
| 2.50 | 0.542 | 0.971 | 0.586 | 0.857 |

Hop 16 takes the ion from the site of atom 8 in cell [0 1 0] to that of atom 6. At the highest image its neighbours are Au at 1.90, F at 2.51, Ba at 2.55, F at 2.70, F at 2.83, F at 2.91 Å.

| Path (Å) | x | y | z | Energy (eV) |
| --- | --- | --- | --- | --- |
| 0.00 | 0.570 | 1.375 | 0.630 | 0.858 |
| 0.70 | 0.572 | 1.306 | 0.634 | 0.963 |
| 1.40 | 0.588 | 1.219 | 0.644 | 1.212 |
| 2.10 | 0.610 | 1.129 | 0.652 | 1.315 |
| 2.98 | 0.568 | 1.058 | 0.627 | 0.986 |
| 3.84 | 0.547 | 1.007 | 0.625 | 0.819 |
| 4.72 | 0.529 | 1.044 | 0.610 | 1.026 |
| 5.63 | 0.550 | 0.986 | 0.622 | 0.611 |
| 6.53 | 0.562 | 0.914 | 0.638 | 0.450 |

Hop 17 takes the ion from the site of atom 10 in cell [0 0 0] to that of atom 2. At the highest image its neighbours are Ba at 2.40, Ba at 2.40, F at 2.91, F at 2.98, F at 3.02, F at 3.08 Å.

| Path (Å) | x | y | z | Energy (eV) |
| --- | --- | --- | --- | --- |
| 0.00 | 0.918 | 0.099 | 0.353 | 0.003 |
| 0.60 | 0.896 | 0.091 | 0.331 | 0.184 |
| 1.20 | 0.882 | 0.072 | 0.294 | 0.594 |
| 1.82 | 0.869 | 0.055 | 0.247 | 1.369 |
| 2.45 | 0.858 | 0.032 | 0.195 | 1.614 |
| 2.93 | 0.841 | 0.014 | 0.147 | 1.451 |
| 3.42 | 0.808 | 0.009 | 0.099 | 1.137 |
| 3.92 | 0.778 | 0.005 | 0.051 | 0.929 |
| 4.44 | 0.758 | 0.001 | 0.014 | 0.857 |

Hop 18 takes the ion from the site of atom 5 in cell [−1 0 0] to that of atom 3. At the highest image its neighbours are Ba at 2.49, Ba at 2.49, F at 2.63, F at 2.67, Ba at 2.71, F at 2.77 Å. The tries that converged had saddles at 0.743, 0.743 and 0.745 eV.

| Path (Å) | x | y | z | Energy (eV) |
| --- | --- | --- | --- | --- |
| 0.00 | -0.044 | 0.330 | 0.880 | 0.494 |
| 0.57 | 0.024 | 0.360 | 0.891 | 0.562 |
| 1.14 | 0.100 | 0.403 | 0.908 | 0.688 |
| 1.71 | 0.176 | 0.453 | 0.926 | 0.743 |
| 2.38 | 0.260 | 0.511 | 0.924 | 0.695 |
| 3.06 | 0.329 | 0.560 | 0.902 | 0.527 |
| 3.74 | 0.399 | 0.598 | 0.881 | 0.331 |
| 4.43 | 0.427 | 0.610 | 0.874 | 0.298 |
| 5.10 | 0.430 | 0.611 | 0.873 | 0.291 |

Hop 19 takes the ion from the site of atom 9 in cell [0 0 0] to that of atom 7. At the highest image its neighbours are Au at 1.94, F at 2.63, Au at 2.63, F at 2.68, F at 2.76, F at 2.83 Å.

| Path (Å) | x | y | z | Energy (eV) |
| --- | --- | --- | --- | --- |
| 0.00 | 0.438 | 0.586 | 0.389 | 0.860 |
| 0.47 | 0.432 | 0.571 | 0.388 | 0.959 |
| 0.94 | 0.431 | 0.568 | 0.386 | 1.244 |
| 1.39 | 0.426 | 0.563 | 0.383 | 1.278 |
| 2.34 | 0.423 | 0.489 | 0.379 | 1.093 |
| 3.27 | 0.394 | 0.406 | 0.392 | 1.049 |
| 4.19 | 0.391 | 0.313 | 0.374 | 1.210 |
| 5.11 | 0.407 | 0.203 | 0.361 | 0.675 |
| 6.02 | 0.437 | 0.120 | 0.347 | 0.451 |

Hop 20 takes the ion from the site of atom 11 in cell [0 0 0] to that of atom 3. At the highest image its neighbours are Au at 2.13, F at 2.58, Ba at 2.64, F at 2.67, F at 2.79, F at 2.94 Å.

| Path (Å) | x | y | z | Energy (eV) |
| --- | --- | --- | --- | --- |
| 0.00 | 0.079 | 0.887 | 0.645 | 0.496 |
| 0.84 | 0.152 | 0.832 | 0.683 | 0.653 |
| 1.69 | 0.244 | 0.767 | 0.724 | 1.093 |
| 2.55 | 0.326 | 0.715 | 0.766 | 1.292 |
| 3.63 | 0.373 | 0.637 | 0.799 | 1.281 |
| 4.73 | 0.406 | 0.616 | 0.845 | 1.165 |
| 5.83 | 0.429 | 0.607 | 0.881 | 0.956 |
| 6.92 | 0.429 | 0.617 | 0.875 | 1.274 |
| 8.01 | 0.432 | 0.615 | 0.874 | 0.858 |

Hop 21 takes the ion from the site of atom 5 in cell [−1 0 −1] to that of atom 4. At the highest image its neighbours are Ba at 2.49, Ba at 2.50, F at 2.54, F at 2.55, Ba at 2.64, F at 2.75 Å. The tries that converged had saddles at 0.977, 0.966 and 0.973 eV.

| Path (Å) | x | y | z | Energy (eV) |
| --- | --- | --- | --- | --- |
| 0.00 | -0.061 | 0.320 | -0.118 | 0.505 |
| 0.67 | 0.024 | 0.349 | -0.095 | 0.632 |
| 1.33 | 0.115 | 0.389 | -0.061 | 0.872 |
| 1.99 | 0.208 | 0.429 | -0.020 | 0.966 |
| 2.60 | 0.300 | 0.438 | 0.022 | 0.916 |
| 3.20 | 0.338 | 0.434 | 0.040 | 0.951 |
| 3.80 | 0.417 | 0.416 | 0.074 | 0.672 |
| 4.39 | 0.496 | 0.396 | 0.104 | 0.404 |
| 4.97 | 0.566 | 0.380 | 0.123 | 0.294 |

Hop 22 takes the ion from the site of atom 11 in cell [1 −1 0] to that of atom 5. At the highest image its neighbours are F at 2.51, Ba at 2.57, Au at 2.62, F at 2.68, Ba at 2.71, F at 2.78 Å.

| Path (Å) | x | y | z | Energy (eV) |
| --- | --- | --- | --- | --- |
| 0.00 | 1.083 | -0.094 | 0.641 | 0.297 |
| 0.63 | 1.071 | -0.064 | 0.651 | 0.433 |
| 1.25 | 1.054 | -0.022 | 0.676 | 1.028 |
| 1.86 | 1.011 | 0.029 | 0.709 | 1.696 |
| 2.46 | 0.968 | 0.082 | 0.745 | 1.938 |
| 3.10 | 0.941 | 0.126 | 0.775 | 1.751 |
| 3.75 | 0.926 | 0.199 | 0.812 | 1.369 |
| 4.39 | 0.926 | 0.273 | 0.848 | 0.999 |
| 5.02 | 0.926 | 0.323 | 0.875 | 0.857 |

A hop's forward barrier is its saddle less its start, and its backward one the saddle less its end. The last column is the furthest that any other atom ends from where it began, which is large when the hop rearranges its surroundings.

| Hop | Length (Å) | Start (eV) | Saddle (eV) | End (eV) | Forward (eV) | Back (eV) | Steps | Others move (Å) |
| --- | --- | --- | --- | --- | --- | --- | --- | --- |
| 1 | 2.64 | 0.856 | 1.784 | 0.858 | 0.928 | 0.926 | 100 | 0.78 |
| 2 | 2.65 | 0.452 | 1.442 | 0.450 | 0.991 | 0.993 | 67 | 0.82 |
| 3 | 2.70 | 0.003 | 0.339 | 0.000 | 0.336 | 0.339 | 111 | 0.37 |
| 4 | 2.71 | 0.008 | 0.347 | 0.002 | 0.340 | 0.346 | 122 | 0.36 |
| 5 | 2.76 | 0.451 | 2.014 | 0.450 | 1.562 | 1.564 | 139 | 0.56 |
| 6 | 2.77 | 0.857 | 1.512 | 0.859 | 0.655 | 0.653 | 171 | 0.59 |
| 7 | 2.78 | did not converge |  |  |  |  |  |  |
| 8 | 2.82 | 0.451 | 0.590 | 0.451 | 0.139 | 0.139 | 117 | 0.30 |
| 9 | 2.88 | 0.296 | 0.947 | 0.451 | 0.651 | 0.497 | 102 | 0.65 |
| 10 | 2.89 | 0.302 | 0.411 | 0.299 | 0.109 | 0.113 | 109 | 0.44 |
| 11 | 2.91 | 0.294 | 0.416 | 0.003 | 0.122 | 0.413 | 291 | 0.53 |
| 12 | 2.92 | 0.007 | 0.613 | 0.501 | 0.606 | 0.111 | 158 | 0.48 |
| 13 | 2.93 | 0.501 | 1.396 | 0.451 | 0.894 | 0.945 | 57 | 0.72 |
| 14 | 2.96 | 0.501 | 0.654 | 0.505 | 0.153 | 0.149 | 298 | 0.37 |
| 15 | 3.09 | 0.857 | 1.032 | 0.857 | 0.175 | 0.175 | 134 | 0.35 |
| 16 | 3.26 | 0.858 | 1.315 | 0.450 | 0.457 | 0.865 | 258 | 1.05 |
| 17 | 3.27 | 0.003 | 1.614 | 0.857 | 1.611 | 0.757 | 94 | 0.74 |
| 18 | 3.32 | 0.494 | 0.743 | 0.291 | 0.249 | 0.452 | 233 | 0.52 |
| 19 | 3.35 | 0.860 | 1.278 | 0.451 | 0.418 | 0.827 | 151 | 0.93 |
| 20 | 3.40 | 0.496 | 1.292 | 0.858 | 0.796 | 0.434 | 208 | 0.72 |
| 21 | 3.49 | 0.505 | 0.966 | 0.294 | 0.462 | 0.673 | 70 | 0.50 |
| 22 | 3.53 | 0.297 | 1.938 | 0.857 | 1.641 | 1.081 | 68 | 0.73 |

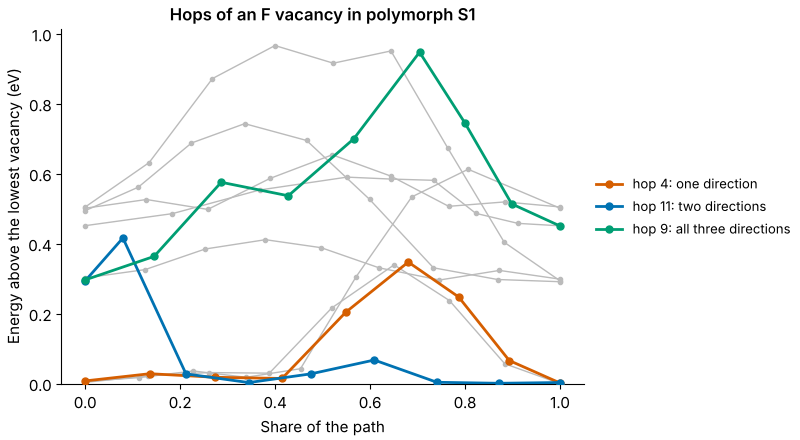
The energy along the ten lowest hops of an F vacancy in polymorph S1, with a point for each image of the band. The coloured ones are those that first open a way across the crystal.

The ends also give a vacancy's energy on each kind of site. Where the lowest and highest differ, the vacancy can relax in more than one way.

| Atoms | Lowest end (eV) | Highest end (eV) |
| --- | --- | --- |
| 2 and 12 | 0.000 | 0.008 |
| 1 and 5 | 0.291 | 0.302 |
| 8, 9, 13 and 14 | 0.450 | 0.452 |
| 3 and 4 | 0.494 | 0.505 |
| 6, 7, 10 and 11 | 0.856 | 0.860 |

An easy hop may only rattle a vacancy between two sites. So the hops and their copies under the symmetry were added in order of their saddles, until they joined a site to its own image in another cell. That saddle, measured from the lowest vacancy, is the barrier to crossing the crystal.

| Crosses | Barrier (eV) | Set by hop |
| --- | --- | --- |
| along [1 0 0] | 0.347 | 4 |
| within the (0 0 1) planes | 0.416 | 11 |
| in all three directions | 0.947 | 9 |

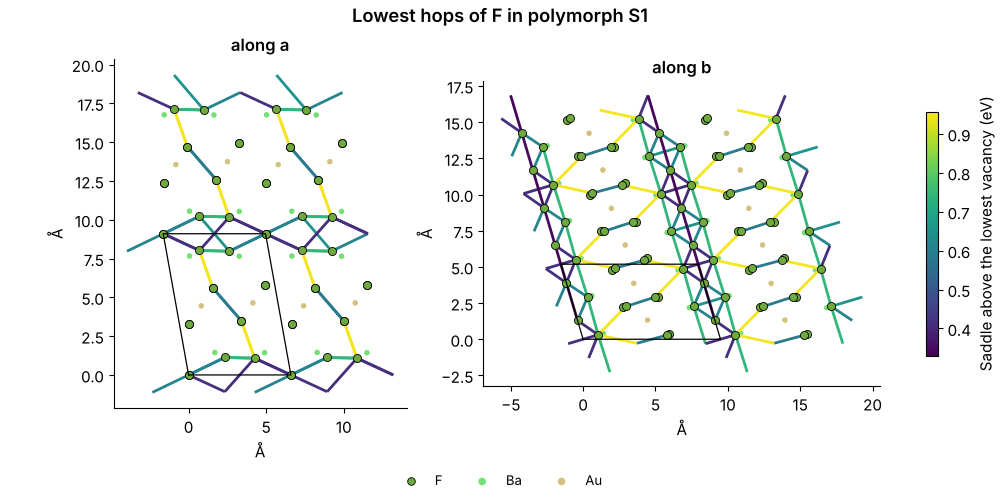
The F sites of polymorph S1 (outlined) and the hops between them whose saddles lie at most 0.95 eV above the lowest vacancy, drawn as straight lines and coloured by that height. They cross the crystal in all three directions. The black outline is the smallest cell (a, b, c = 5.41, 6.59, 9.63 Å; α, β, γ = 100°, 106°, 90°), whose axes needn't be the conventional cell's. Hops that overlap in projection may lie at different depths.

A vacancy's strain and charge reach its images, so the limiting hops were found again in 4×3×2 cells (480 sites, 18.2 Å wide). The largest of the changes in a hop's forward barrier, its backward barrier and its saddle's height above the band's lowest point is taken as the error, or 0.01 eV if it's less.

| Hop | The band's energies in the larger box (eV) | Forward and back there (eV) | In the first box (eV) |
| --- | --- | --- | --- |
| 4 | 0.000, 0.059, -0.003, 0.028, 0.202, 0.312, 0.217, 0.039, -0.009 | 0.312, 0.321 | 0.340, 0.346 |
| 9 | 0.000, 0.049, 0.208, 0.585, 0.828, 0.971, 0.905, 0.770, 0.696 | 0.971, 0.275 | 0.651, 0.497 |
| 11 | 0.000, 0.064, 0.109, 0.087, 0.022, 0.091, -0.096, -0.244, -0.289 | 0.109, 0.397 | 0.122, 0.413 |

In hop 9 the difference between the ends, or the band's dip below its start, changes by over 0.1 eV, so the vacancy relaxed differently in the larger box.

An F vacancy crosses the crystal along [1 0 0] over 0.35 ± 0.03 eV, within the (0 0 1) planes over 0.42 ± 0.02 eV and in all three directions over 0.95 ± 0.32 eV. The error is the change in the limiting hop's own barrier in a larger box,
  though a way in more directions may need an earlier row's hop too, and share its error. It leaves out any change in that hop's height above the lowest vacancy, and the potential's own error. Of the 22 bands, 1 did not converge and is left out, so an easier way may exist.

With no vacancies put in, no diffusion of F through the framework was resolved in 40 ps at up to 950 K.

## A check in DFT

Hop 4, which sets a crossing, was found again in 2×2×1 cells (79 atoms, 9.1 Å wide). VASP then gave the energies of its lower end and its saddle in r²SCAN+rVV10, at 600 eV on a 2×2×2 mesh, with the same charge and without relaxing again. The forces that DFT finds there show how far the geometries are from its own.

| Point | Energy (eV) | Gap (eV) | Largest force (eV/Å) | Root mean square (eV/Å) | On the ion (eV/Å) |
| --- | --- | --- | --- | --- | --- |
| Lower end | -1232.6938 | 2.38 | 0.419 | 0.243 | 0.030 |
| Saddle | -1232.3059 | 2.40 | 0.408 | 0.246 | 0.037 |

In the potential, that box's band has energies of 0.000, 0.069, 0.262, 0.372, 0.341, 0.231, 0.098, 0.016, 0.002 eV, so its barrier is 0.372 − (0.000) = 0.372 eV. DFT's is -1232.3059 − (-1232.6938) = 0.388 eV.

For one limiting hop in a box of 79 atoms, r²SCAN+rVV10 gives 0.39 eV at the potential's geometries, where the potential gives 0.37. This is the hop's own barrier, from its lower end, which in the first box was 0.35 eV.

## Diffusion of F with vacancies

A perfect crystal this small has no vacancies, so 3 of its 168 F ions were taken out, the first at random and the rest far from it, and the cell was given a charge of +3. That stands for a doped sample whose dopants don't trap the vacancies. Each run had the lattice of the perfect crystal at its temperature, settled for 10 ps and was followed for 120 ps. D is a sixth of the slope of the mean squared displacement, between a tenth and four tenths of the run, with an error from resampling the ions. A hop is a move of over 1.8 Å in 2 ps. A run counts if under a tenth of the other atoms ended over 2 Å from where they began, and either D is over three times its error with ten ions beyond 2 Å, or over twice its error with five beyond 6 Å.

| Time (ps) | 470 K (Å²) | 590 K (Å²) | 710 K (Å²) | 830 K (Å²) | 950 K (Å²) |
| --- | --- | --- | --- | --- | --- |
| 0.1 | 0.158 | 0.208 | 0.252 | 0.306 | 0.353 |
| 0.2 | 0.209 | 0.281 | 0.351 | 0.446 | 0.539 |
| 0.3 | 0.214 | 0.288 | 0.360 | 0.478 | 0.595 |
| 0.6 | 0.186 | 0.260 | 0.329 | 0.463 | 0.604 |
| 1.1 | 0.177 | 0.251 | 0.306 | 0.429 | 0.586 |
| 2.0 | 0.185 | 0.267 | 0.336 | 0.488 | 0.688 |
| 3.6 | 0.196 | 0.285 | 0.362 | 0.533 | 0.800 |
| 6.6 | 0.202 | 0.303 | 0.395 | 0.603 | 1.005 |
| 12.0 | 0.204 | 0.334 | 0.443 | 0.713 | 1.318 |
| 18.0 | 0.210 | 0.374 | 0.484 | 0.844 | 1.654 |
| 24.0 | 0.223 | 0.412 | 0.533 | 1.012 | 1.933 |
| 30.0 | 0.236 | 0.472 | 0.558 | 1.163 | 2.283 |
| 36.0 | 0.225 | 0.520 | 0.591 | 1.293 | 2.546 |
| 42.0 | 0.234 | 0.583 | 0.638 | 1.409 | 2.876 |
| 48.0 | 0.233 | 0.668 | 0.687 | 1.577 | 3.242 |

The Nernst–Einstein conductivity is σ = n q² D / kT, which takes the ions to move independently. The second conductivity uses the displacement of all the ions together over 5 ps, which includes their correlations but is noisier, and counts hops that are later undone. Where under two ions went beyond 6 Å, the motion may be only local, and both are upper limits.

| T (K) | Hops | Ions beyond 2 Å | Beyond 6 Å | Other atoms moved (%) | D (cm²/s) | Principal values of D (cm²/s) | σ, independent (S/cm) | σ, together (S/cm) |
| --- | --- | --- | --- | --- | --- | --- | --- | --- |
| 470 | 4 | 4 | 0 | 0 | not resolved |  |  |  |
| 590 | 10 | 13 | 0 | 0 | at most 1.51e-7 ± 4.07e-8 | 2.22e-7, 1.25e-7, 1.07e-7 | 1.92e-2 | 4.48e-2 ± 1.24e-2 |
| 710 | 26 | 23 | 0 | 0 | at most 1.09e-7 ± 2.78e-8 | 2.05e-7, 8.53e-8, 3.59e-8 | 1.13e-2 | 7.79e-2 ± 1.44e-2 |
| 830 | 56 | 38 | 1 | 0 | at most 3.97e-7 ± 7.46e-8 | 7.72e-7, 2.39e-7, 1.81e-7 | 3.48e-2 | 9.57e-2 ± 2.27e-2 |
| 950 | 165 | 72 | 3 | 0 | 8.76e-7 ± 1.14e-7 | 1.29e-6, 8.62e-7, 4.74e-7 | 6.62e-2 | 1.98e-1 ± 3.27e-2 |

At 950 K the slope is 0.05256 Å²/ps, so D = 0.05256/6 Å²/ps = 8.76 × 10⁻⁷ cm²/s. There n = 165/4273 Å³ = 3.86 × 10²² cm⁻³, q = e and kT = 0.0819 eV. So σ = 3.86 × 10²² × 1.602 × 10⁻¹⁹ × 8.76 × 10⁻⁷ / 0.0819 = 6.62 × 10⁻² S/cm.

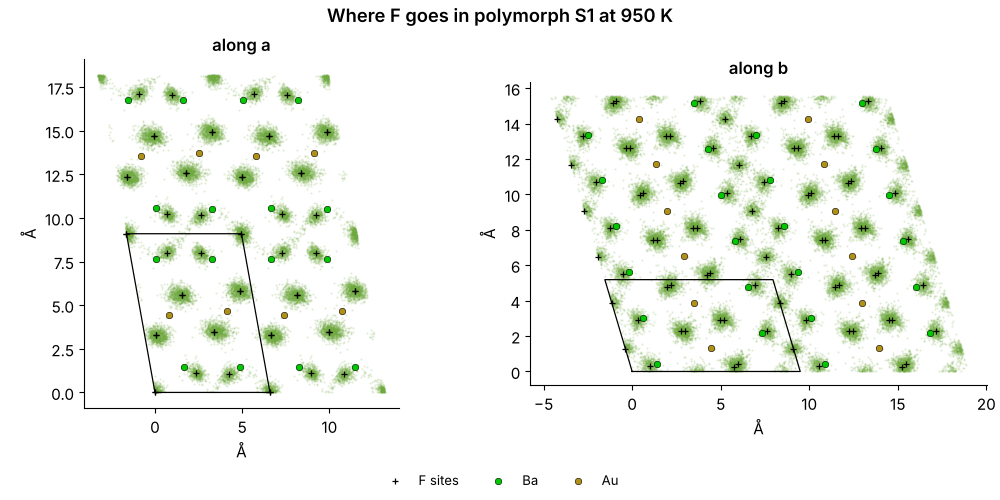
The positions that F took in polymorph S1 at 950 K (small dots), from 40 frames folded into one cell and repeated. Crosses are its sites at rest, and circles the other atoms.

With 3 vacancies on 168 F sites (1.8%), F has a D of 8.8 × 10⁻⁷ cm²/s at 950 K, which by Nernst and Einstein is a conductivity of 6.6 × 10⁻² S/cm. Under three of the runs that count showed ions travelling beyond 6 Å, which is too few for an activation energy. The number of vacancies was chosen and not calculated, and an undoped crystal would usually have far fewer and conduct less.


